# Absorption with the atoms in motion: Ca2Sn5I2O6, polymorph S1

The nominal charges in Ca2Sn5I2O6 are Ca +2, Sn +2, I -1 and O -2.

## Absorption with the atoms in motion, of Ca2Sn5I2O6 in polymorph S1

Structure: S1 (P-1), 30 atoms

Displacing a supercell's atoms lets light drive transitions that the static crystal forbids, by momentum or by symmetry, and it shifts and smears the allowed ones. So the independent-particle spectrum of the main supercell of 90 atoms, from the calculation of the gap against temperature, is compared at rest and as displaced for 300 K. Each is VASP's, in r²SCAN+rVV10 at the held density, on a 3×3×2 mesh of 9 distinct wave vectors, with Gaussians of 0.1 eV. It is used up to 5.95 eV, within which the empty bands cover every transition. The density comes from one wave vector and the mesh need not have the crystal's symmetry, so directions that should be alike can differ a little.

### At rest

The least gap on the mesh is 2.0005 eV. VASP printed these diagonal components:

```
  frequency dependent IMAGINARY DIELECTRIC FUNCTION (independent particle, no local field effects) density-density
     E(ev)      X         Y         Z
    1.500000    0.000000    0.000000    0.000000
    1.600000    0.000000    0.000000    0.000000
    1.700000    0.000000    0.000000    0.000000
    1.800000    0.000088    0.000005    0.000039
    1.900000    0.004779    0.000553    0.003318
    2.000000    0.085571    0.014382    0.053796
    2.100000    0.621591    0.079125    0.215055
    2.200000    1.107935    0.156842    0.420162
    2.300000    0.798570    0.268266    0.748606
    2.400000    1.279795    0.400337    1.052021
    2.500000    3.086403    0.601873    1.134385
    2.600000    4.896654    0.981615    1.870046
    2.700000    6.487416    1.196261    2.921145
    2.800000    6.837260    1.484209    3.386985
    2.900000    6.747992    1.850365    3.307945
    3.000000    9.375437    2.091929    3.458133
    3.100000   10.291637    2.503240    4.364436
    3.200000    9.732624    2.690912    5.053872
    3.300000    9.150978    2.732007    5.859959
    3.400000    7.746695    2.718910    6.282722
    3.500000    6.457637    2.625949    5.565301
    3.600000    6.820582    3.021740    5.577513
    3.700000    6.602155    3.597914    6.106280
    3.800000    6.137057    4.083280    5.933829
    3.900000    6.172811    3.891322    5.323921
    4.000000    6.090846    4.303337    5.581036
    4.100000    5.721660    4.647439    5.433693
    4.200000    4.664429    4.375323    5.124233
    4.300000    3.872622    4.417202    5.325979
    4.400000    3.936536    4.313734    5.230634
    4.500000    4.054826    4.279801    5.500754
    4.600000    4.446728    4.492367    5.605499
    4.700000    4.670380    4.383241    5.647789
    4.800000    5.033773    4.467706    5.676772
    4.900000    4.712384    4.378204    5.231640
    5.000000    4.215250    4.048346    4.523553
    5.100000    3.791142    3.966538    4.178535
    5.200000    3.771873    4.140904    4.154012
    5.300000    3.690376    4.197549    4.351703
    5.400000    3.661601    4.486089    4.503361
    5.500000    3.741738    5.171895    4.796987
    5.600000    3.779324    5.254372    4.926692
    5.700000    3.983619    5.128423    4.785547
    5.800000    4.180241    5.120452    4.634988
    5.900000    4.415334    5.116150    4.553775
```

### At 300 K, pattern 1, forward

The least gap on the mesh is 1.8356 eV. VASP printed these diagonal components:

```
  frequency dependent IMAGINARY DIELECTRIC FUNCTION (independent particle, no local field effects) density-density
     E(ev)      X         Y         Z
    1.500000    0.000000    0.000000    0.000000
    1.600000    0.000024    0.000030    0.000020
    1.700000    0.002390    0.002177    0.001674
    1.800000    0.045362    0.027240    0.022663
    1.900000    0.224919    0.094363    0.074441
    2.000000    0.464726    0.158033    0.175414
    2.100000    0.881048    0.245505    0.423806
    2.200000    1.527688    0.437752    0.725245
    2.300000    2.350418    0.678288    0.824406
    2.400000    3.597378    0.915724    1.046589
    2.500000    4.534048    1.053557    1.345702
    2.600000    5.036162    1.323351    1.790362
    2.700000    5.818035    1.553690    2.265648
    2.800000    6.760575    1.805115    2.725593
    2.900000    7.176343    2.050046    3.330520
    3.000000    7.720865    2.262186    3.711247
    3.100000    7.621657    2.446838    4.154852
    3.200000    8.013652    2.554836    4.663928
    3.300000    8.380270    2.870216    5.027908
    3.400000    7.783471    3.211580    5.343072
    3.500000    6.973260    3.714575    5.457492
    3.600000    6.578320    3.988408    5.694827
    3.700000    6.500832    4.122884    6.002697
    3.800000    6.192487    4.289384    6.082918
    3.900000    5.787415    4.457166    5.940621
    4.000000    5.482941    4.186748    5.683030
    4.100000    5.018783    4.037137    5.722128
    4.200000    4.876193    4.019548    5.778687
    4.300000    4.908788    4.142586    5.693792
    4.400000    4.770558    4.131567    5.616885
    4.500000    4.786805    4.132301    5.614605
    4.600000    4.762819    4.223500    5.535126
    4.700000    4.605961    4.294639    5.486177
    4.800000    4.616021    4.261458    5.319224
    4.900000    4.631688    4.265491    4.974552
    5.000000    4.436391    4.317744    4.637875
    5.100000    4.062577    4.368894    4.496010
    5.200000    3.887867    4.432381    4.538178
    5.300000    3.901467    4.638358    4.623685
    5.400000    3.959862    5.008240    4.646761
    5.500000    3.892616    5.053917    4.674282
    5.600000    3.938011    5.058157    4.701151
    5.700000    4.173907    5.106332    4.638128
    5.800000    4.410253    5.155382    4.560018
    5.900000    4.303144    5.005463    4.561804
```

### At 300 K, pattern 1, reversed

The least gap on the mesh is 1.7024 eV. VASP printed these diagonal components:

```
  frequency dependent IMAGINARY DIELECTRIC FUNCTION (independent particle, no local field effects) density-density
     E(ev)      X         Y         Z
    1.500000    0.000013    0.000003    0.000012
    1.600000    0.001363    0.000327    0.001154
    1.700000    0.025172    0.005766    0.017583
    1.800000    0.098975    0.028571    0.078914
    1.900000    0.226678    0.081635    0.238968
    2.000000    0.471090    0.133198    0.461753
    2.100000    0.910903    0.187566    0.720466
    2.200000    1.507838    0.295481    1.073994
    2.300000    2.496840    0.416095    1.455824
    2.400000    4.041326    0.628918    1.815448
    2.500000    4.922699    1.001998    2.408265
    2.600000    5.860962    1.320334    2.949953
    2.700000    6.948871    1.554144    3.571209
    2.800000    7.947880    1.801150    4.076817
    2.900000    8.601553    2.041044    4.023768
    3.000000    9.058664    2.544068    4.448657
    3.100000    9.110849    2.924854    5.413542
    3.200000    8.274218    2.895691    6.451245
    3.300000    7.432226    2.744119    6.271794
    3.400000    7.205677    2.798756    5.820137
    3.500000    7.368690    3.136511    5.639328
    3.600000    6.978813    3.451112    5.577028
    3.700000    6.362967    3.523287    5.566985
    3.800000    6.191553    3.495633    5.571901
    3.900000    5.730941    3.645226    5.269196
    4.000000    5.485172    3.891616    5.249743
    4.100000    5.270759    4.171685    5.381276
    4.200000    4.872045    4.362034    5.419643
    4.300000    4.512810    4.414599    5.419957
    4.400000    4.210348    4.493809    5.307177
    4.500000    4.199560    4.742073    5.392922
    4.600000    4.337185    4.760247    5.684586
    4.700000    4.286470    4.612069    5.668522
    4.800000    4.098068    4.415838    5.214669
    4.900000    4.003468    4.298521    4.733638
    5.000000    4.059942    4.329181    4.570180
    5.100000    4.080631    4.376454    4.332917
    5.200000    3.948628    4.421682    4.241677
    5.300000    3.836738    4.521952    4.324456
    5.400000    3.814754    4.672130    4.389139
    5.500000    3.878732    4.774739    4.437800
    5.600000    4.000425    4.842917    4.269949
    5.700000    4.018696    4.882550    4.132190
    5.800000    3.930624    4.880519    4.194594
    5.900000    3.922190    5.011485    4.163451
```

### At 300 K, pattern 2, forward

The least gap on the mesh is 1.7764 eV. VASP printed these diagonal components:

```
  frequency dependent IMAGINARY DIELECTRIC FUNCTION (independent particle, no local field effects) density-density
     E(ev)      X         Y         Z
    1.500000    0.000013    0.000004    0.000003
    1.600000    0.002378    0.000721    0.000538
    1.700000    0.066534    0.018712    0.017836
    1.800000    0.314185    0.084118    0.125446
    1.900000    0.338583    0.114900    0.264375
    2.000000    0.350415    0.148738    0.336383
    2.100000    0.685998    0.200374    0.536058
    2.200000    1.173758    0.266265    0.762143
    2.300000    1.950020    0.428403    1.101672
    2.400000    3.630539    0.728266    1.552545
    2.500000    5.031380    1.027284    2.092229
    2.600000    6.104340    1.218042    2.618412
    2.700000    6.526207    1.489444    3.130676
    2.800000    7.132697    1.800334    3.507625
    2.900000    8.123339    2.242625    3.696085
    3.000000    9.120096    2.527213    4.160084
    3.100000    8.554870    2.748184    4.941006
    3.200000    8.182746    2.948669    4.926422
    3.300000    7.906611    3.064298    5.026035
    3.400000    6.913321    3.240203    5.201418
    3.500000    6.808688    3.227328    5.271187
    3.600000    7.145565    3.196489    5.342222
    3.700000    6.924887    3.321968    5.391980
    3.800000    6.641012    3.501760    5.499046
    3.900000    6.043023    3.747947    5.391762
    4.000000    5.398565    4.024209    5.262993
    4.100000    4.868118    4.451922    5.335831
    4.200000    4.834729    4.694374    5.489058
    4.300000    4.565049    4.548849    5.458866
    4.400000    4.245393    4.434001    5.285469
    4.500000    4.265294    4.431875    5.254182
    4.600000    4.379837    4.403004    5.375318
    4.700000    4.353111    4.309434    5.338139
    4.800000    4.412902    4.247958    5.140088
    4.900000    4.401543    4.248219    5.014247
    5.000000    4.192356    4.336652    4.918994
    5.100000    3.967461    4.378073    4.721169
    5.200000    3.870548    4.441222    4.662851
    5.300000    3.842128    4.572244    4.604405
    5.400000    3.907566    4.627468    4.649178
    5.500000    3.948885    4.642370    4.715443
    5.600000    3.897706    4.733793    4.582114
    5.700000    3.924211    4.804032    4.346942
    5.800000    3.841895    4.831975    4.235593
    5.900000    3.804266    4.734036    4.144385
```

### At 300 K, pattern 2, reversed

The least gap on the mesh is 1.7866 eV. VASP printed these diagonal components:

```
  frequency dependent IMAGINARY DIELECTRIC FUNCTION (independent particle, no local field effects) density-density
     E(ev)      X         Y         Z
    1.500000    0.000007    0.000002    0.000001
    1.600000    0.001437    0.000375    0.000206
    1.700000    0.045365    0.011852    0.007536
    1.800000    0.265277    0.068563    0.063156
    1.900000    0.583008    0.109989    0.180976
    2.000000    0.977561    0.166853    0.418465
    2.100000    0.918952    0.231262    0.625216
    2.200000    0.951632    0.338202    0.752841
    2.300000    2.158660    0.552320    1.064774
    2.400000    3.668218    0.767129    1.451565
    2.500000    3.880716    0.997689    1.766446
    2.600000    4.598413    1.305584    2.247558
    2.700000    5.410173    1.711004    3.140814
    2.800000    6.436436    1.890412    3.628580
    2.900000    6.869546    1.971621    3.695924
    3.000000    7.683667    2.188141    4.281455
    3.100000    8.387708    2.256446    4.824727
    3.200000    8.439183    2.364762    5.097795
    3.300000    7.586697    2.567332    5.549664
    3.400000    7.649242    2.799741    5.518645
    3.500000    7.542146    3.194474    5.374147
    3.600000    6.754529    3.341147    5.704302
    3.700000    6.724623    3.673079    5.883756
    3.800000    6.816418    4.236574    6.034613
    3.900000    6.587605    4.441602    6.365866
    4.000000    5.960582    4.371920    6.532467
    4.100000    5.625418    4.359069    6.185528
    4.200000    5.092061    4.621579    5.721251
    4.300000    4.585548    4.657709    5.787171
    4.400000    4.566867    4.348212    5.781135
    4.500000    4.766726    4.320809    5.576851
    4.600000    5.173128    4.270760    5.579865
    4.700000    5.239322    4.155603    5.616335
    4.800000    4.921473    4.031811    5.230839
    4.900000    4.607530    4.074471    4.807642
    5.000000    4.411478    4.310084    4.726947
    5.100000    4.232531    4.398015    4.647823
    5.200000    4.033599    4.504234    4.656167
    5.300000    4.037513    4.666386    4.651066
    5.400000    4.166344    4.855024    4.596330
    5.500000    4.172335    4.956909    4.471983
    5.600000    4.143533    5.078696    4.495400
    5.700000    4.169342    5.080727    4.504304
    5.800000    4.250004    5.022091    4.491226
    5.900000    4.273217    4.845310    4.381410
```

### The onset and the weight

VASP's data file has the same curves more finely. Averaged over the three directions, over steps of 0.02 eV, and over each pair of arrangements, they are:

```
E (eV), at rest, pattern 1, pattern 2
1.56 0.0000 0.0001 0.0002
1.58 0.0000 0.0002 0.0004
1.60 0.0000 0.0005 0.0010
1.62 0.0000 0.0010 0.0022
1.64 0.0000 0.0019 0.0046
1.66 0.0000 0.0034 0.0091
1.68 0.0000 0.0058 0.0166
1.70 0.0000 0.0092 0.0283
1.72 0.0000 0.0139 0.0450
1.74 0.0000 0.0202 0.0669
1.76 0.0000 0.0282 0.0935
1.78 0.0000 0.0381 0.1231
1.80 0.0000 0.0505 0.1534
1.82 0.0001 0.0654 0.1819
1.84 0.0003 0.0835 0.2071
1.86 0.0007 0.1049 0.2286
1.88 0.0014 0.1296 0.2473
1.90 0.0030 0.1569 0.2654
1.92 0.0057 0.1862 0.2853
1.94 0.0106 0.2164 0.3088
1.96 0.0188 0.2469 0.3363
1.98 0.0319 0.2780 0.3673
2.00 0.0518 0.3109 0.3997
2.02 0.0808 0.3476 0.4315
2.04 0.1208 0.3900 0.4609
2.06 0.1725 0.4399 0.4872
2.08 0.2352 0.4975 0.5108
2.10 0.3054 0.5619 0.5330
2.12 0.3776 0.6314 0.5561
2.14 0.4448 0.7039 0.5825
2.16 0.5000 0.7779 0.6149
2.18 0.5389 0.8526 0.6559
2.20 0.5608 0.9281 0.7083
2.22 0.5691 1.0055 0.7747
2.24 0.5706 1.0866 0.8571
2.26 0.5732 1.1732 0.9571
2.28 0.5835 1.2674 1.0752
2.30 0.6060 1.3710 1.2102
2.32 0.6421 1.4848 1.3588
2.34 0.6914 1.6084 1.5158
2.36 0.7528 1.7395 1.6742
2.38 0.8258 1.8742 1.8263
2.40 0.9116 2.0071 1.9653
2.42 1.0126 2.1332 2.0873
2.44 1.1315 2.2492 2.1928
2.46 1.2705 2.3545 2.2862
2.48 1.4302 2.4515 2.3749
2.50 1.6085 2.5444 2.4665
2.52 1.8008 2.6376 2.5658
2.54 2.0004 2.7343 2.6738
2.56 2.2001 2.8353 2.7877
2.58 2.3946 2.9400 2.9027
2.60 2.5826 3.0469 3.0151
2.62 2.7673 3.1552 3.1241
2.64 2.9547 3.2652 3.2312
2.66 3.1482 3.3784 3.3398
2.68 3.3449 3.4962 3.4522
2.70 3.5333 3.6188 3.5681
2.72 3.6964 3.7441 3.6846
2.74 3.8176 3.8679 3.7966
2.76 3.8886 3.9852 3.8991
2.78 3.9122 4.0918 3.9887
2.80 3.9019 4.1854 4.0654
2.82 3.8771 4.2670 4.1327
2.84 3.8573 4.3392 4.1967
2.86 3.8588 4.4060 4.2645
2.88 3.8939 4.4710 4.3424
2.90 3.9718 4.5375 4.4341
2.92 4.0982 4.6084 4.5394
2.94 4.2732 4.6862 4.6546
2.96 4.4892 4.7717 4.7733
2.98 4.7300 4.8635 4.8882
3.00 4.9739 4.9574 4.9925
3.02 5.1991 5.0470 5.0820
3.04 5.3894 5.1258 5.1549
3.06 5.5376 5.1900 5.2117
3.08 5.6450 5.2394 5.2543
3.10 5.7181 5.2785 5.2849
3.12 5.7653 5.3137 5.3055
3.14 5.7940 5.3509 5.3182
3.16 5.8103 5.3924 5.3248
3.18 5.8192 5.4357 5.3271
3.20 5.8260 5.4748 5.3265
3.22 5.8356 5.5024 5.3237
3.24 5.8515 5.5132 5.3186
3.26 5.8737 5.5059 5.3105
3.28 5.8973 5.4842 5.2986
3.30 5.9131 5.4544 5.2833
3.32 5.9097 5.4237 5.2657
3.34 5.8776 5.3976 5.2483
3.36 5.8115 5.3786 5.2338
3.38 5.7112 5.3668 5.2244
3.40 5.5814 5.3607 5.2208
3.42 5.4306 5.3590 5.2222
3.44 5.2702 5.3608 5.2267
3.46 5.1148 5.3658 5.2316
3.48 4.9813 5.3732 5.2350
3.50 4.8862 5.3816 5.2362
3.52 4.8428 5.3889 5.2359
3.54 4.8561 5.3928 5.2355
3.56 4.9211 5.3921 5.2367
3.58 5.0227 5.3867 5.2407
3.60 5.1395 5.3780 5.2475
3.62 5.2494 5.3681 5.2572
3.64 5.3364 5.3591 5.2691
3.66 5.3936 5.3524 5.2833
3.68 5.4237 5.3485 5.3001
3.70 5.4349 5.3466 5.3203
3.72 5.4362 5.3452 5.3443
3.74 5.4329 5.3422 5.3718
3.76 5.4255 5.3353 5.4014
3.78 5.4105 5.3228 5.4301
3.80 5.3838 5.3036 5.4544
3.82 5.3432 5.2778 5.4707
3.84 5.2900 5.2465 5.4763
3.86 5.2301 5.2115 5.4705
3.88 5.1732 5.1749 5.4542
3.90 5.1310 5.1385 5.4293
3.92 5.1147 5.1038 5.3984
3.94 5.1311 5.0717 5.3641
3.96 5.1790 5.0429 5.3282
3.98 5.2490 5.0178 5.2926
4.00 5.3241 4.9968 5.2586
4.02 5.3850 4.9799 5.2274
4.04 5.4149 4.9664 5.1997
4.06 5.4041 4.9551 5.1757
4.08 5.3521 4.9445 5.1552
4.10 5.2662 4.9336 5.1378
4.12 5.1582 4.9221 5.1231
4.14 5.0407 4.9108 5.1105
4.16 4.9244 4.9009 5.0993
4.18 4.8165 4.8933 5.0882
4.20 4.7224 4.8881 5.0753
4.22 4.6457 4.8844 5.0585
4.24 4.5890 4.8803 5.0361
4.26 4.5539 4.8738 5.0072
4.28 4.5389 4.8635 4.9725
4.30 4.5390 4.8485 4.9338
4.32 4.5457 4.8293 4.8939
4.34 4.5490 4.8075 4.8561
4.36 4.5414 4.7858 4.8230
4.38 4.5211 4.7675 4.7965
4.40 4.4939 4.7556 4.7773
4.42 4.4717 4.7521 4.7649
4.44 4.4674 4.7576 4.7586
4.46 4.4901 4.7710 4.7575
4.48 4.5409 4.7899 4.7611
4.50 4.6122 4.8114 4.7696
4.52 4.6903 4.8327 4.7832
4.54 4.7604 4.8518 4.8016
4.56 4.8115 4.8672 4.8231
4.58 4.8395 4.8780 4.8449
4.60 4.8475 4.8836 4.8632
4.62 4.8442 4.8834 4.8749
4.64 4.8406 4.8774 4.8778
4.66 4.8461 4.8656 4.8715
4.68 4.8662 4.8481 4.8568
4.70 4.9011 4.8253 4.8350
4.72 4.9460 4.7978 4.8075
4.74 4.9926 4.7661 4.7754
4.76 5.0318 4.7309 4.7399
4.78 5.0553 4.6932 4.7023
4.80 5.0580 4.6542 4.6643
4.82 5.0382 4.6152 4.6277
4.84 4.9970 4.5775 4.5944
4.86 4.9371 4.5426 4.5659
4.88 4.8616 4.5115 4.5430
4.90 4.7735 4.4848 4.5259
4.92 4.6759 4.4624 4.5141
4.94 4.5721 4.4434 4.5061
4.96 4.4659 4.4262 4.4996
4.98 4.3615 4.4095 4.4925
5.00 4.2630 4.3918 4.4825
5.02 4.1745 4.3724 4.4685
5.04 4.0996 4.3512 4.4507
5.06 4.0415 4.3290 4.4304
5.08 4.0017 4.3069 4.4097
5.10 3.9797 4.2864 4.3911
5.12 3.9731 4.2689 4.3764
5.14 3.9780 4.2555 4.3666
5.16 3.9900 4.2470 4.3616
5.18 4.0056 4.2436 4.3603
5.20 4.0222 4.2454 4.3615
5.22 4.0385 4.2516 4.3644
5.24 4.0532 4.2615 4.3687
5.26 4.0652 4.2745 4.3750
5.28 4.0739 4.2900 4.3839
5.30 4.0799 4.3079 4.3958
5.32 4.0859 4.3280 4.4103
5.34 4.0972 4.3499 4.4263
5.36 4.1202 4.3728 4.4420
5.38 4.1600 4.3950 4.4559
5.40 4.2180 4.4149 4.4668
5.42 4.2907 4.4308 4.4744
5.44 4.3706 4.4420 4.4792
5.46 4.4485 4.4484 4.4819
5.48 4.5163 4.4512 4.4835
5.50 4.5692 4.4520 4.4847
5.52 4.6064 4.4527 4.4858
5.54 4.6300 4.4546 4.4871
5.56 4.6435 4.4581 4.4882
5.58 4.6504 4.4630 4.4888
5.60 4.6533 4.4684 4.4885
5.62 4.6536 4.4735 4.4869
5.64 4.6518 4.4780 4.4841
5.66 4.6478 4.4821 4.4803
5.68 4.6411 4.4866 4.4760
5.70 4.6325 4.4920 4.4716
5.72 4.6237 4.4985 4.4675
5.74 4.6178 4.5056 4.4635
5.76 4.6185 4.5124 4.4590
5.78 4.6279 4.5181 4.4532
5.80 4.6455 4.5217 4.4453
5.82 4.6676 4.5228 4.4347
5.84 4.6884 4.5208 4.4210
5.86 4.7018 4.5154 4.4044
5.88 4.7041 4.5065 4.3851
5.90 4.6945 4.4944 4.3637
5.92 4.6757 4.4797 4.3410
```

Each is summed from zero, a row standing for 0.01 eV on either side, and the table gives the photon energy by which the area reaches each value. Areas are used since the mesh leaves spikes in the curve itself.

| Area under ε₂ from zero (eV) | Reached at rest by (eV) | At 300 K, pattern 1 (eV) | At 300 K, pattern 2 (eV) | Shift (meV) |
| --- | --- | --- | --- | --- |
| 0.01 | 2.070 | 1.881 | 1.804 | −227 ± 38 |
| 0.03 | 2.134 | 1.980 | 1.897 | −195 ± 41 |
| 0.1 | 2.264 | 2.135 | 2.080 | −156 ± 27 |
| 0.3 | 2.490 | 2.324 | 2.328 | −164 ± 2 |
| 1 | 2.745 | 2.619 | 2.626 | −123 ± 3 |
| 3 | 3.172 | 3.083 | 3.092 | −85 ± 4 |

The area in each window, in eV, shows how the motion changes the absorption there.

| Window (eV) | At rest | At 300 K |
| --- | --- | --- |
| 1.5 to 2.0 | 0.0020 | 0.0497 ± 0.0138 |
| 2.0 to 2.5 | 0.3148 | 0.6049 ± 0.0223 |
| 2.5 to 3.0 | 1.7257 | 1.8973 ± 0.0163 |
| 3.0 to 3.5 | 2.8099 | 2.6521 ± 0.0252 |
| 3.5 to 4.0 | 2.6131 | 2.6540 ± 0.0172 |
| 4.0 to 4.5 | 2.3988 | 2.4617 ± 0.0304 |
| 4.5 to 5.0 | 2.4090 | 2.3495 ± 0.0029 |
| 5.0 to 5.5 | 2.0660 | 2.1882 ± 0.0212 |

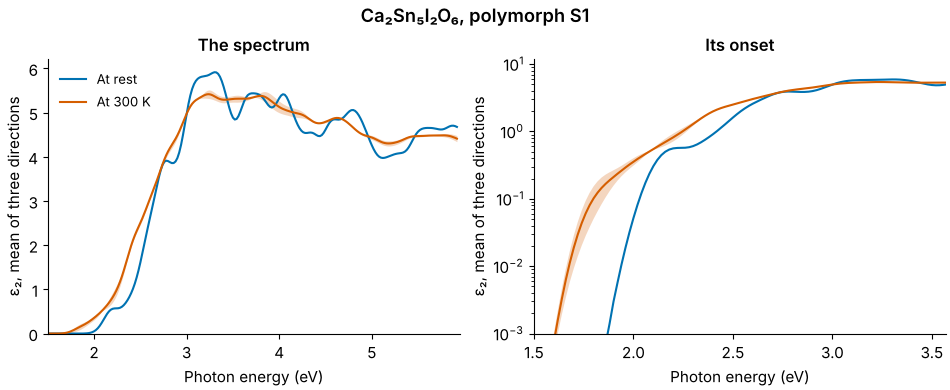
The imaginary part of the permittivity in a supercell of 90 atoms, at rest and displaced as at 300 K, on a linear and a logarithmic scale. The shading spans the two pairs of arrangements. Both curves have the same Gaussian smearing of 0.1 eV.

### Limits

The mesh's least gap at rest is 2.00 eV, against 1.96 eV at the wave vectors where the gap's shift is followed. A mesh this coarse can leave false peaks in either curve, and no finer one was tried.

The smallest areas can follow the smearing's tail and each arrangement's outermost levels, whose least gaps on the mesh are 1.84, 1.70, 1.78 and 1.79 eV. Those depend on the supercell's size, so these shifts aren't the gap's.

Electrons and holes don't interact, the gap is that of r²SCAN+rVV10, and spin–orbit coupling, thermal expansion and polar waves longer than the supercell are left out.

The bars are half the difference between two pairs of arrangements, and at least one in the last digit. They cover sampling alone, and two pairs can agree by chance.

The displacements are those of PET-MAD's harmonic phonons, and DFT's restoring work on them is 1.03 times the harmonic one.

### Wall time and hardware

VASP, r²SCAN+rVV10, self-consistent density and optical spectrum of a supercell of 90 atoms: 62 min of wall time in one run, on 60 virtual x86-64 CPUs of shared hosts, with one rank on each or on every other one
VASP, r²SCAN+rVV10, self-consistent density and optical spectrum of a supercell of 90 atoms: a median of 157.5 min of wall time each (91 to 160 over 4 runs, to the nearest minute), on 16 virtual x86-64 CPUs of shared hosts
